# Absorption with the atoms in motion: HfMo3F22, polymorph S2

The nominal charges in HfMo3F22 are Hf +4, Mo +6 and F -1.

## Absorption with the atoms in motion, of HfMo3F22 in polymorph S2

Structure: S2 (P-1), 52 atoms

Displacing a supercell's atoms lets light drive transitions that the static crystal forbids, by momentum or by symmetry, and it shifts and smears the allowed ones. So the independent-particle spectrum of the main supercell of 104 atoms, from the calculation of the gap against temperature, is compared at rest and as displaced for 300 K. Each is VASP's, in r²SCAN+rVV10 at the held density, on a 3×2×2 mesh of 6 distinct wave vectors, with Gaussians of 0.1 eV. It is used up to 8.16 eV, within which the empty bands cover every transition. The density comes from one wave vector and the mesh need not have the crystal's symmetry, so directions that should be alike can differ a little.

### At rest

The least gap on the mesh is 4.1590 eV. VASP printed these diagonal components:

```
  frequency dependent IMAGINARY DIELECTRIC FUNCTION (independent particle, no local field effects) density-density
     E(ev)      X         Y         Z
    2.500000    0.000000    0.000000    0.000000
    2.600000    0.000000    0.000000    0.000000
    2.700000    0.000000    0.000000    0.000000
    2.800000    0.000000    0.000000    0.000000
    2.900000    0.000000    0.000000    0.000000
    3.000000    0.000000    0.000000    0.000000
    3.100000    0.000000    0.000000    0.000000
    3.200000    0.000000    0.000000    0.000000
    3.300000    0.000000    0.000000    0.000000
    3.400000    0.000000    0.000000    0.000000
    3.500000    0.000000    0.000000    0.000000
    3.600000    0.000000    0.000000    0.000000
    3.700000    0.000000    0.000000    0.000000
    3.800000    0.000000    0.000000    0.000000
    3.900000    0.000020    0.000010    0.000022
    4.000000    0.002174    0.001079    0.002453
    4.100000    0.036838    0.018537    0.043842
    4.200000    0.116975    0.066948    0.156579
    4.300000    0.137982    0.165395    0.216490
    4.400000    0.183123    0.454806    0.274996
    4.500000    0.313689    0.592052    0.410352
    4.600000    0.663443    0.667427    0.771751
    4.700000    1.207003    0.965572    1.465215
    4.800000    1.550464    1.484232    2.084656
    4.900000    1.687750    1.872269    2.279104
    5.000000    2.529235    2.701483    3.426323
    5.100000    4.873724    5.279229    6.350220
    5.200000    8.567717    8.997220    8.822713
    5.300000   11.034073   10.173728    9.128830
    5.400000    9.959195    9.186919    8.147765
    5.500000    7.958613    7.843435    7.628257
    5.600000    5.778234    6.236392    6.668226
    5.700000    4.028869    4.366835    4.373770
    5.800000    3.197664    3.078846    2.791016
    5.900000    2.688841    2.536062    2.309542
    6.000000    2.948316    2.790093    2.624984
    6.100000    3.865847    3.602955    3.208931
    6.200000    3.901517    3.825190    3.364989
    6.300000    2.949160    2.861457    2.876773
    6.400000    1.831161    1.816823    1.936515
    6.500000    0.942011    1.002213    1.020819
    6.600000    0.465979    0.548334    0.398039
    6.700000    0.237800    0.264881    0.133157
    6.800000    0.073381    0.069649    0.037262
    6.900000    0.028451    0.017226    0.012827
    7.000000    0.019620    0.016129    0.018101
    7.100000    0.041833    0.037007    0.044489
    7.200000    0.056651    0.052175    0.066379
    7.300000    0.043998    0.042241    0.054844
    7.400000    0.025116    0.023049    0.028257
    7.500000    0.009751    0.010637    0.011145
    7.600000    0.010072    0.012078    0.013611
    7.700000    0.017661    0.019171    0.026674
    7.800000    0.021583    0.025515    0.042518
    7.900000    0.020998    0.026303    0.045576
    8.000000    0.017465    0.020814    0.035522
    8.100000    0.014488    0.015817    0.024226
```

### At 300 K, pattern 1, forward

The least gap on the mesh is 3.4151 eV. VASP printed these diagonal components:

```
  frequency dependent IMAGINARY DIELECTRIC FUNCTION (independent particle, no local field effects) density-density
     E(ev)      X         Y         Z
    2.500000    0.000000    0.000000    0.000000
    2.600000    0.000000    0.000000    0.000000
    2.700000    0.000000    0.000000    0.000000
    2.800000    0.000000    0.000000    0.000000
    2.900000    0.000000    0.000000    0.000000
    3.000000    0.000000    0.000000    0.000000
    3.100000    0.000000    0.000000    0.000000
    3.200000    0.000004    0.000005    0.000005
    3.300000    0.000441    0.000360    0.000306
    3.400000    0.013472    0.009414    0.006685
    3.500000    0.069471    0.052268    0.037263
    3.600000    0.075757    0.072971    0.064533
    3.700000    0.102522    0.113365    0.118847
    3.800000    0.207804    0.189373    0.227987
    3.900000    0.371170    0.306937    0.375788
    4.000000    0.630682    0.669454    0.764892
    4.100000    0.964646    1.177926    1.408571
    4.200000    1.336985    1.561333    2.163377
    4.300000    1.870838    1.846085    2.693105
    4.400000    2.488692    2.117853    2.620278
    4.500000    3.038663    2.421508    2.828504
    4.600000    3.549522    2.894196    3.323452
    4.700000    4.366002    3.255354    3.865051
    4.800000    4.927929    3.677420    4.216478
    4.900000    5.073693    4.516850    4.394839
    5.000000    5.275124    5.154646    4.553038
    5.100000    5.390797    5.217743    4.674742
    5.200000    5.304455    5.012985    4.781126
    5.300000    4.953599    4.743655    4.773238
    5.400000    4.368303    4.703843    4.472682
    5.500000    3.870900    4.457179    3.934665
    5.600000    3.382136    3.973005    3.322075
    5.700000    2.983714    3.590704    2.909047
    5.800000    2.773465    3.421491    2.640596
    5.900000    2.659308    3.194477    2.509474
    6.000000    2.539501    2.975624    2.554393
    6.100000    2.282074    2.783267    2.773846
    6.200000    1.900043    2.719337    2.851647
    6.300000    1.582886    2.388937    2.552871
    6.400000    1.261955    1.686735    1.777727
    6.500000    0.876951    1.210038    1.141872
    6.600000    0.509902    0.960885    0.674686
    6.700000    0.305680    0.816832    0.393923
    6.800000    0.221091    0.676997    0.255328
    6.900000    0.196851    0.524773    0.193492
    7.000000    0.190311    0.410711    0.209697
    7.100000    0.187917    0.288764    0.231470
    7.200000    0.184144    0.190041    0.244300
    7.300000    0.150872    0.128010    0.190244
    7.400000    0.149048    0.131520    0.176179
    7.500000    0.176353    0.163985    0.175177
    7.600000    0.190729    0.171802    0.159777
    7.700000    0.193305    0.175931    0.166566
    7.800000    0.181761    0.173287    0.212346
    7.900000    0.211770    0.191615    0.354395
    8.000000    0.268389    0.250167    0.525760
    8.100000    0.278208    0.250467    0.559475
```

### At 300 K, pattern 1, reversed

The least gap on the mesh is 3.0282 eV. VASP printed these diagonal components:

```
  frequency dependent IMAGINARY DIELECTRIC FUNCTION (independent particle, no local field effects) density-density
     E(ev)      X         Y         Z
    2.500000    0.000000    0.000000    0.000000
    2.600000    0.000000    0.000000    0.000000
    2.700000    0.000000    0.000000    0.000000
    2.800000    0.000001    0.000001    0.000002
    2.900000    0.000065    0.000043    0.000162
    3.000000    0.001231    0.000517    0.002994
    3.100000    0.004919    0.002110    0.012277
    3.200000    0.007680    0.004020    0.016400
    3.300000    0.015560    0.007866    0.023579
    3.400000    0.035830    0.019428    0.066546
    3.500000    0.068236    0.042459    0.146084
    3.600000    0.111521    0.073529    0.191520
    3.700000    0.264867    0.189034    0.535919
    3.800000    0.387982    0.351750    0.903597
    3.900000    0.432737    0.475304    0.885287
    4.000000    0.553964    0.764338    0.809658
    4.100000    0.713642    1.215088    0.815004
    4.200000    1.017035    1.603580    1.029614
    4.300000    1.320834    2.015390    1.306275
    4.400000    1.614946    2.463405    1.576357
    4.500000    2.015695    2.585560    1.909687
    4.600000    2.391079    2.602093    2.437774
    4.700000    2.764354    2.849086    2.872847
    4.800000    3.151792    3.385728    3.181583
    4.900000    3.592916    3.917078    3.573557
    5.000000    4.047715    4.213966    3.995410
    5.100000    4.548320    4.696373    4.463871
    5.200000    5.011919    5.307885    5.099725
    5.300000    5.283427    5.394700    5.384082
    5.400000    5.576451    4.831266    5.307547
    5.500000    5.412349    4.245119    5.030742
    5.600000    5.016255    3.844228    4.509622
    5.700000    4.344326    3.413059    3.780237
    5.800000    3.526445    3.050642    3.212427
    5.900000    3.238624    3.041398    2.902435
    6.000000    3.197506    2.896950    2.832344
    6.100000    3.033209    2.424300    2.608937
    6.200000    2.716822    1.980988    2.205824
    6.300000    2.479603    1.784626    1.879213
    6.400000    2.148479    1.642724    1.659619
    6.500000    1.805774    1.271219    1.479816
    6.600000    1.545526    0.864570    1.266950
    6.700000    1.030171    0.572168    0.868668
    6.800000    0.621798    0.386826    0.494971
    6.900000    0.405605    0.262826    0.273214
    7.000000    0.311798    0.195018    0.198058
    7.100000    0.218944    0.179208    0.212465
    7.200000    0.187248    0.194252    0.248185
    7.300000    0.253922    0.255766    0.225442
    7.400000    0.244993    0.244824    0.184375
    7.500000    0.284942    0.261862    0.199101
    7.600000    0.262100    0.274819    0.333672
    7.700000    0.250163    0.313594    0.439628
    7.800000    0.406051    0.542170    0.560815
    7.900000    0.533392    0.660410    0.739680
    8.000000    0.578097    0.632526    0.840727
    8.100000    0.575620    0.679622    0.729178
```

### At 300 K, pattern 2, forward

The least gap on the mesh is 3.0226 eV. VASP printed these diagonal components:

```
  frequency dependent IMAGINARY DIELECTRIC FUNCTION (independent particle, no local field effects) density-density
     E(ev)      X         Y         Z
    2.500000    0.000000    0.000000    0.000000
    2.600000    0.000000    0.000000    0.000000
    2.700000    0.000000    0.000000    0.000000
    2.800000    0.000000    0.000001    0.000000
    2.900000    0.000014    0.000043    0.000026
    3.000000    0.000263    0.000287    0.000825
    3.100000    0.003207    0.001557    0.011937
    3.200000    0.011756    0.006331    0.039853
    3.300000    0.020060    0.011826    0.056732
    3.400000    0.020388    0.022511    0.061835
    3.500000    0.022089    0.031623    0.047096
    3.600000    0.068352    0.055686    0.048652
    3.700000    0.192066    0.154794    0.094352
    3.800000    0.361401    0.280495    0.209234
    3.900000    0.575447    0.450717    0.297566
    4.000000    0.624939    0.530032    0.442732
    4.100000    0.622696    0.610861    0.793114
    4.200000    0.692570    0.655019    1.148320
    4.300000    1.015413    0.774119    1.590668
    4.400000    1.594864    1.018613    1.918141
    4.500000    2.300057    1.420458    2.319365
    4.600000    2.876453    1.948798    3.139712
    4.700000    3.302567    2.448333    4.053541
    4.800000    3.693002    3.220376    4.375730
    4.900000    4.104765    3.984968    4.358367
    5.000000    4.456210    4.549299    4.468300
    5.100000    5.002364    4.996539    4.760443
    5.200000    5.433580    5.051864    4.991576
    5.300000    5.488106    5.019840    4.831727
    5.400000    4.856006    4.993588    4.394566
    5.500000    4.031823    4.711731    3.789905
    5.600000    3.743880    4.348155    3.597486
    5.700000    3.726776    4.347668    3.463160
    5.800000    3.465609    3.967556    2.956434
    5.900000    3.153478    3.361575    2.693338
    6.000000    2.909002    2.943780    2.601663
    6.100000    2.750524    2.790405    2.417462
    6.200000    2.664662    2.808310    2.312169
    6.300000    2.621301    2.822373    2.179043
    6.400000    2.462955    2.280354    1.852287
    6.500000    1.987267    1.625108    1.426309
    6.600000    1.639830    1.282945    1.120426
    6.700000    1.225006    0.913386    0.861080
    6.800000    0.715884    0.501366    0.598081
    6.900000    0.362353    0.282195    0.302839
    7.000000    0.189463    0.179077    0.147685
    7.100000    0.190203    0.167742    0.145229
    7.200000    0.192238    0.147359    0.162929
    7.300000    0.182208    0.128121    0.184022
    7.400000    0.161643    0.129626    0.236729
    7.500000    0.165020    0.163807    0.403166
    7.600000    0.169117    0.141661    0.314738
    7.700000    0.235853    0.125200    0.209495
    7.800000    0.305231    0.155402    0.237450
    7.900000    0.323540    0.191884    0.350097
    8.000000    0.394996    0.215066    0.433410
    8.100000    0.547099    0.282372    0.531824
```

### At 300 K, pattern 2, reversed

The least gap on the mesh is 3.4224 eV. VASP printed these diagonal components:

```
  frequency dependent IMAGINARY DIELECTRIC FUNCTION (independent particle, no local field effects) density-density
     E(ev)      X         Y         Z
    2.500000    0.000000    0.000000    0.000000
    2.600000    0.000000    0.000000    0.000000
    2.700000    0.000000    0.000000    0.000000
    2.800000    0.000000    0.000000    0.000000
    2.900000    0.000000    0.000000    0.000000
    3.000000    0.000000    0.000000    0.000000
    3.100000    0.000000    0.000000    0.000000
    3.200000    0.000032    0.000014    0.000077
    3.300000    0.001152    0.000582    0.002920
    3.400000    0.006705    0.004582    0.017482
    3.500000    0.011256    0.013327    0.022934
    3.600000    0.035607    0.046214    0.037135
    3.700000    0.152290    0.191988    0.136117
    3.800000    0.342692    0.397485    0.343210
    3.900000    0.459888    0.448378    0.669716
    4.000000    0.902972    0.574467    0.868468
    4.100000    1.467258    0.880592    0.948959
    4.200000    1.427920    1.178402    1.128001
    4.300000    1.511618    1.628246    1.511259
    4.400000    1.739382    2.061042    1.720246
    4.500000    1.844317    2.793284    1.936093
    4.600000    2.382422    3.582715    2.440274
    4.700000    3.404019    4.173138    3.273836
    4.800000    3.967655    4.548436    4.074417
    4.900000    4.218817    5.162022    4.306079
    5.000000    4.392781    5.410199    4.523225
    5.100000    4.635995    5.649375    5.253778
    5.200000    4.898249    5.700712    5.664185
    5.300000    5.174318    5.303939    5.243702
    5.400000    5.304286    4.707812    4.754266
    5.500000    4.978199    4.166286    4.366771
    5.600000    4.253749    3.579239    3.889796
    5.700000    3.511051    3.178862    3.408804
    5.800000    3.116783    3.028337    3.275643
    5.900000    2.915003    2.992857    3.159561
    6.000000    2.862371    2.826945    3.031650
    6.100000    2.727589    2.616373    2.909028
    6.200000    2.205221    2.232836    2.518499
    6.300000    1.630146    1.673600    2.063763
    6.400000    1.104356    1.247654    1.624342
    6.500000    0.768082    1.033572    1.359123
    6.600000    0.645709    0.931194    1.229910
    6.700000    0.487693    0.708205    0.954476
    6.800000    0.368758    0.464161    0.633737
    6.900000    0.307264    0.299274    0.406779
    7.000000    0.246861    0.194621    0.263305
    7.100000    0.240980    0.199209    0.222063
    7.200000    0.353797    0.336257    0.257444
    7.300000    0.275484    0.284200    0.230411
    7.400000    0.195541    0.243934    0.187735
    7.500000    0.269775    0.255361    0.205207
    7.600000    0.325767    0.218097    0.224771
    7.700000    0.282300    0.174441    0.194591
    7.800000    0.291407    0.173970    0.225252
    7.900000    0.331605    0.226680    0.289269
    8.000000    0.331117    0.271346    0.294072
    8.100000    0.391222    0.304044    0.401602
```

### The onset and the weight

VASP's data file has the same curves more finely. Averaged over the three directions, over steps of 0.02 eV, and over each pair of arrangements, they are:

```
E (eV), at rest, pattern 1, pattern 2
2.92 0.0000 0.0001 0.0000
2.94 0.0000 0.0002 0.0000
2.96 0.0000 0.0003 0.0001
2.98 0.0000 0.0005 0.0001
3.00 0.0000 0.0008 0.0002
3.02 0.0000 0.0012 0.0004
3.04 0.0000 0.0016 0.0007
3.06 0.0000 0.0022 0.0012
3.08 0.0000 0.0027 0.0019
3.10 0.0000 0.0032 0.0028
3.12 0.0000 0.0037 0.0040
3.14 0.0000 0.0040 0.0053
3.16 0.0000 0.0042 0.0068
3.18 0.0000 0.0045 0.0083
3.20 0.0000 0.0047 0.0097
3.22 0.0000 0.0050 0.0109
3.24 0.0000 0.0054 0.0121
3.26 0.0000 0.0060 0.0132
3.28 0.0000 0.0069 0.0143
3.30 0.0000 0.0081 0.0156
3.32 0.0000 0.0097 0.0169
3.34 0.0000 0.0119 0.0183
3.36 0.0000 0.0151 0.0197
3.38 0.0000 0.0195 0.0211
3.40 0.0000 0.0253 0.0222
3.42 0.0000 0.0328 0.0231
3.44 0.0000 0.0416 0.0237
3.46 0.0000 0.0511 0.0240
3.48 0.0000 0.0607 0.0242
3.50 0.0000 0.0692 0.0248
3.52 0.0000 0.0760 0.0260
3.54 0.0000 0.0812 0.0284
3.56 0.0000 0.0855 0.0326
3.58 0.0000 0.0907 0.0392
3.60 0.0000 0.0986 0.0488
3.62 0.0000 0.1112 0.0619
3.64 0.0000 0.1299 0.0789
3.66 0.0000 0.1550 0.1000
3.68 0.0000 0.1859 0.1251
3.70 0.0000 0.2209 0.1538
3.72 0.0000 0.2577 0.1855
3.74 0.0000 0.2937 0.2191
3.76 0.0000 0.3265 0.2537
3.78 0.0000 0.3547 0.2883
3.80 0.0000 0.3778 0.3224
3.82 0.0000 0.3968 0.3558
3.84 0.0000 0.4135 0.3884
3.86 0.0000 0.4306 0.4207
3.88 0.0000 0.4503 0.4524
3.90 0.0000 0.4749 0.4836
3.92 0.0000 0.5057 0.5146
3.94 0.0002 0.5434 0.5461
3.96 0.0004 0.5884 0.5794
3.98 0.0009 0.6405 0.6162
4.00 0.0020 0.6992 0.6576
4.02 0.0040 0.7635 0.7036
4.04 0.0075 0.8321 0.7526
4.06 0.0132 0.9033 0.8016
4.08 0.0217 0.9758 0.8472
4.10 0.0332 1.0492 0.8868
4.12 0.0477 1.1239 0.9198
4.14 0.0642 1.2009 0.9477
4.16 0.0816 1.2812 0.9741
4.18 0.0984 1.3653 1.0032
4.20 0.1134 1.4520 1.0389
4.22 0.1261 1.5392 1.0837
4.24 0.1370 1.6237 1.1380
4.26 0.1474 1.7030 1.2005
4.28 0.1590 1.7756 1.2684
4.30 0.1736 1.8418 1.3385
4.32 0.1925 1.9035 1.4082
4.34 0.2160 1.9631 1.4761
4.36 0.2436 2.0230 1.5422
4.38 0.2736 2.0842 1.6080
4.40 0.3042 2.1470 1.6756
4.42 0.3336 2.2105 1.7474
4.44 0.3609 2.2741 1.8252
4.46 0.3863 2.3375 1.9100
4.48 0.4116 2.4012 2.0025
4.50 0.4390 2.4668 2.1028
4.52 0.4718 2.5361 2.2112
4.54 0.5127 2.6105 2.3282
4.56 0.5640 2.6907 2.4538
4.58 0.6269 2.7764 2.5877
4.60 0.7016 2.8665 2.7287
4.62 0.7873 2.9593 2.8745
4.64 0.8830 3.0532 3.0220
4.66 0.9871 3.1466 3.1678
4.68 1.0979 3.2386 3.3086
4.70 1.2126 3.3287 3.4420
4.72 1.3279 3.4166 3.5667
4.74 1.4394 3.5028 3.6822
4.76 1.5421 3.5878 3.7889
4.78 1.6317 3.6723 3.8877
4.80 1.7054 3.7568 3.9796
4.82 1.7631 3.8417 4.0654
4.84 1.8081 3.9268 4.1458
4.86 1.8472 4.0117 4.2212
4.88 1.8899 4.0957 4.2912
4.90 1.9481 4.1780 4.3555
4.92 2.0343 4.2580 4.4142
4.94 2.1609 4.3348 4.4685
4.96 2.3395 4.4077 4.5208
4.98 2.5801 4.4760 4.5746
5.00 2.8904 4.5397 4.6339
5.02 3.2750 4.5994 4.7018
5.04 3.7347 4.6568 4.7798
5.06 4.2657 4.7137 4.8666
5.08 4.8594 4.7719 4.9585
5.10 5.5032 4.8320 5.0492
5.12 6.1805 4.8929 5.1319
5.14 6.8716 4.9520 5.1999
5.16 7.5541 5.0058 5.2491
5.18 8.2026 5.0511 5.2783
5.20 8.7904 5.0856 5.2891
5.22 9.2912 5.1082 5.2851
5.24 9.6825 5.1190 5.2700
5.26 9.9497 5.1186 5.2465
5.28 10.0884 5.1080 5.2155
5.30 10.1056 5.0883 5.1763
5.32 10.0184 5.0604 5.1278
5.34 9.8500 5.0250 5.0689
5.36 9.6255 4.9825 4.9997
5.38 9.3684 4.9330 4.9211
5.40 9.0980 4.8762 4.8347
5.42 8.8277 4.8122 4.7421
5.44 8.5649 4.7412 4.6450
5.46 8.3107 4.6635 4.5446
5.48 8.0614 4.5799 4.4427
5.50 7.8093 4.4916 4.3409
5.52 7.5450 4.3994 4.2414
5.54 7.2595 4.3044 4.1462
5.56 6.9457 4.2071 4.0574
5.58 6.6008 4.1081 3.9760
5.60 6.2261 4.0078 3.9025
5.62 5.8284 3.9066 3.8362
5.64 5.4188 3.8048 3.7756
5.66 5.0112 3.7030 3.7184
5.68 4.6204 3.6022 3.6625
5.70 4.2589 3.5037 3.6059
5.72 3.9350 3.4092 3.5475
5.74 3.6522 3.3205 3.4870
5.76 3.4090 3.2393 3.4250
5.78 3.2015 3.1672 3.3629
5.80 3.0241 3.1048 3.3019
5.82 2.8725 3.0523 3.2434
5.84 2.7444 3.0092 3.1883
5.86 2.6401 2.9744 3.1370
5.88 2.5619 2.9467 3.0898
5.90 2.5136 2.9245 3.0462
5.92 2.4987 2.9062 3.0056
5.94 2.5196 2.8897 2.9675
5.96 2.5767 2.8732 2.9312
5.98 2.6680 2.8546 2.8963
6.00 2.7893 2.8324 2.8627
6.02 2.9339 2.8057 2.8302
6.04 3.0936 2.7740 2.7989
6.06 3.2582 2.7373 2.7679
6.08 3.4166 2.6960 2.7361
6.10 3.5574 2.6507 2.7016
6.12 3.6697 2.6023 2.6628
6.14 3.7441 2.5517 2.6184
6.16 3.7743 2.4999 2.5684
6.18 3.7575 2.4478 2.5140
6.20 3.6946 2.3958 2.4569
6.22 3.5899 2.3438 2.3990
6.24 3.4499 2.2910 2.3415
6.26 3.2826 2.2358 2.2844
6.28 3.0954 2.1764 2.2261
6.30 2.8954 2.1109 2.1647
6.32 2.6881 2.0385 2.0977
6.34 2.4780 1.9592 2.0235
6.36 2.2687 1.8742 1.9418
6.38 2.0626 1.7857 1.8537
6.40 1.8619 1.6963 1.7620
6.42 1.6680 1.6084 1.6702
6.44 1.4823 1.5240 1.5822
6.46 1.3060 1.4440 1.5012
6.48 1.1410 1.3688 1.4293
6.50 0.9893 1.2978 1.3672
6.52 0.8528 1.2300 1.3140
6.54 0.7330 1.1643 1.2678
6.56 0.6304 1.0995 1.2256
6.58 0.5440 1.0350 1.1845
6.60 0.4715 0.9704 1.1414
6.62 0.4096 0.9061 1.0944
6.64 0.3549 0.8426 1.0423
6.66 0.3045 0.7807 0.9849
6.68 0.2570 0.7211 0.9231
6.70 0.2122 0.6648 0.8582
6.72 0.1708 0.6124 0.7921
6.74 0.1342 0.5641 0.7264
6.76 0.1035 0.5200 0.6630
6.78 0.0790 0.4797 0.6031
6.80 0.0604 0.4430 0.5473
6.82 0.0466 0.4097 0.4958
6.84 0.0366 0.3795 0.4485
6.86 0.0292 0.3527 0.4048
6.88 0.0236 0.3294 0.3643
6.90 0.0196 0.3097 0.3270
6.92 0.0168 0.2934 0.2932
6.94 0.0152 0.2802 0.2634
6.96 0.0149 0.2695 0.2383
6.98 0.0158 0.2606 0.2184
7.00 0.0180 0.2526 0.2038
7.02 0.0213 0.2452 0.1941
7.04 0.0254 0.2380 0.1888
7.06 0.0303 0.2312 0.1874
7.08 0.0356 0.2250 0.1894
7.10 0.0411 0.2199 0.1944
7.12 0.0463 0.2158 0.2022
7.14 0.0509 0.2129 0.2122
7.16 0.0547 0.2108 0.2233
7.18 0.0571 0.2093 0.2337
7.20 0.0583 0.2080 0.2414
7.22 0.0581 0.2069 0.2448
7.24 0.0567 0.2057 0.2430
7.26 0.0542 0.2044 0.2362
7.28 0.0509 0.2028 0.2259
7.30 0.0470 0.2007 0.2141
7.32 0.0428 0.1980 0.2030
7.34 0.0385 0.1948 0.1944
7.36 0.0341 0.1918 0.1895
7.38 0.0297 0.1894 0.1889
7.40 0.0255 0.1886 0.1928
7.42 0.0215 0.1897 0.2006
7.44 0.0179 0.1929 0.2113
7.46 0.0148 0.1978 0.2232
7.48 0.0123 0.2038 0.2346
7.50 0.0106 0.2102 0.2435
7.52 0.0096 0.2163 0.2485
7.54 0.0093 0.2216 0.2491
7.56 0.0097 0.2259 0.2459
7.58 0.0106 0.2293 0.2398
7.60 0.0119 0.2322 0.2323
7.62 0.0136 0.2349 0.2245
7.64 0.0153 0.2380 0.2172
7.66 0.0172 0.2422 0.2109
7.68 0.0192 0.2482 0.2063
7.70 0.0212 0.2567 0.2038
7.72 0.0231 0.2684 0.2039
7.74 0.0250 0.2836 0.2068
7.76 0.0268 0.3021 0.2127
7.78 0.0285 0.3233 0.2211
7.80 0.0299 0.3461 0.2315
7.82 0.0309 0.3692 0.2430
7.84 0.0316 0.3914 0.2548
7.86 0.0318 0.4121 0.2661
7.88 0.0316 0.4310 0.2764
7.90 0.0310 0.4485 0.2854
7.92 0.0300 0.4648 0.2933
7.94 0.0288 0.4802 0.3004
7.96 0.0274 0.4944 0.3072
7.98 0.0260 0.5065 0.3146
8.00 0.0246 0.5157 0.3235
8.02 0.0232 0.5211 0.3350
8.04 0.0220 0.5226 0.3497
8.06 0.0207 0.5207 0.3676
8.08 0.0195 0.5167 0.3880
8.10 0.0182 0.5122 0.4097
8.12 0.0168 0.5087 0.4313
```

Each is summed from zero, a row standing for 0.01 eV on either side, and the table gives the photon energy by which the area reaches each value. Areas are used since the mesh leaves spikes in the curve itself.

| Area under ε₂ from zero (eV) | Reached at rest by (eV) | At 300 K, pattern 1 (eV) | At 300 K, pattern 2 (eV) | Shift (meV) |
| --- | --- | --- | --- | --- |
| 0.01 | 4.212 | 3.535 | 3.610 | −639 ± 37 |
| 0.03 | 4.337 | 3.698 | 3.756 | −610 ± 29 |
| 0.1 | 4.535 | 3.893 | 3.933 | −622 ± 20 |
| 0.3 | 4.750 | 4.146 | 4.187 | −584 ± 21 |
| 1 | 5.059 | 4.513 | 4.597 | −504 ± 42 |
| 3 | 5.311 | 5.058 | 5.092 | −236 ± 17 |

The area in each window, in eV, shows how the motion changes the absorption there.

| Window (eV) | At rest | At 300 K |
| --- | --- | --- |
| 3.0 to 3.5 | 0.0000 | 0.0068 ± 0.0005 |
| 3.5 to 4.0 | 0.0001 | 0.1434 ± 0.0101 |
| 4.0 to 4.5 | 0.0834 | 0.7184 ± 0.0888 |
| 4.5 to 5.0 | 0.7105 | 1.7763 ± 0.0128 |
| 5.0 to 5.5 | 3.9086 | 2.4680 ± 0.0222 |
| 5.5 to 6.0 | 2.1166 | 1.7303 ± 0.0127 |
| 6.0 to 6.5 | 1.4012 | 1.1073 ± 0.0136 |
| 6.5 to 7.0 | 0.1208 | 0.3390 ± 0.0251 |
| 7.0 to 7.5 | 0.0188 | 0.1051 ± 0.0008 |
| 7.5 to 8.0 | 0.0112 | 0.1441 ± 0.0205 |

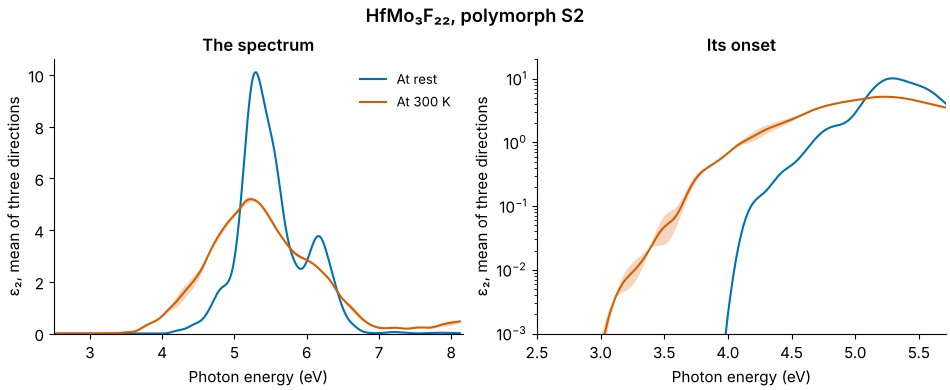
The imaginary part of the permittivity in a supercell of 104 atoms, at rest and displaced as at 300 K, on a linear and a logarithmic scale. The shading spans the two pairs of arrangements. Both curves have the same Gaussian smearing of 0.1 eV.

### Limits

The mesh's least gap at rest is 4.16 eV, against 4.15 eV at the wave vectors where the gap's shift is followed. A mesh this coarse can leave false peaks in either curve, and no finer one was tried.

The smallest areas can follow the smearing's tail and each arrangement's outermost levels, whose least gaps on the mesh are 3.42, 3.03, 3.02 and 3.42 eV. Those depend on the supercell's size, so these shifts aren't the gap's.

Electrons and holes don't interact, the gap is that of r²SCAN+rVV10, and spin–orbit coupling, thermal expansion and polar waves longer than the supercell are left out.

The bars are half the difference between two pairs of arrangements, and at least one in the last digit. They cover sampling alone, and two pairs can agree by chance.

The displacements are those of PET-MAD's harmonic phonons, and DFT's restoring work on them is 1.31 times the harmonic one.

### Wall time and hardware

VASP, r²SCAN+rVV10, self-consistent density and optical spectrum of a supercell of 104 atoms: 37 min of wall time in one run, on 60 virtual x86-64 CPUs of shared hosts, with one rank on each or on every other one
VASP, r²SCAN+rVV10, self-consistent density and optical spectrum of a supercell of 104 atoms: a median of 37.5 min of wall time each (23 to 41 over 4 runs, to the nearest minute), on 16 virtual x86-64 CPUs of shared hosts
